# The orderings of Li2Cr2AsBr5 on framework F1

The nominal charges in Li2Cr2AsBr5 are Li +1, Cr +3, As -3 and Br -1. This lists ways in which its elements can be arranged on one framework, each relaxed, atoms and cell together. These energies come from a learned interatomic potential, not from DFT, and are for static structures at zero pressure.

Framework F1 was taken from state S1. In its cell of 60 atoms, Li and Cr share sites, which gives 2704156 arrangements. With the shared sites taken as alike it has space group Pm, and 3 symmetry operations map the cell on itself. 1673 distinct ones were relaxed. A lattice cluster expansion proposed most of them, by importance sampling, but every energy is the potential's own. In 224 the atoms left the framework as they relaxed.

The mean cell, in Å and degrees: a 8.532, b 10.755, c 17.095, α 86.7, β 93.7, γ 110.4
Its other atoms, in fractional coordinates:
As 0.872 0.318 0.174
As 0.649 0.175 0.084
As 0.207 0.645 0.176
As 0.980 0.514 0.083
As 0.536 0.981 0.176
As 0.313 0.843 0.084
Br 0.139 0.191 0.033
Br 0.096 0.211 0.691
Br 0.764 0.379 0.696
Br 0.791 0.111 0.861
Br 0.416 0.305 0.545
Br 0.439 0.292 0.856
Br 0.747 0.140 0.547
Br 0.375 0.320 0.217
Br 0.741 0.391 0.378
Br 0.050 0.239 0.375
Br 0.466 0.523 0.033
Br 0.433 0.547 0.691
Br 0.098 0.712 0.693
Br 0.125 0.446 0.859
Br 0.750 0.636 0.542
Br 0.774 0.625 0.859
Br 0.082 0.470 0.547
Br 0.713 0.656 0.217
Br 0.074 0.725 0.380
Br 0.385 0.572 0.376
Br 0.807 0.854 0.033
Br 0.765 0.878 0.689
Br 0.430 0.044 0.694
Br 0.461 0.779 0.861
Br 0.082 0.971 0.540
Br 0.106 0.957 0.860
Br 0.416 0.804 0.545
Br 0.049 0.983 0.217
Br 0.410 0.060 0.378
Br 0.721 0.908 0.377
The shared sites:
1 0.762 0.128 0.715
2 0.083 0.222 0.523
3 0.116 0.200 0.879
4 0.432 0.294 0.708
5 0.746 0.390 0.527
6 0.636 0.443 0.150
7 0.729 0.150 0.365
8 0.883 0.064 0.109
9 0.099 0.461 0.713
10 0.414 0.554 0.523
11 0.450 0.535 0.878
12 0.768 0.627 0.711
13 0.080 0.722 0.529
14 0.980 0.769 0.149
15 0.063 0.484 0.360
16 0.206 0.401 0.110
17 0.434 0.796 0.716
18 0.749 0.888 0.525
19 0.786 0.869 0.878
20 0.101 0.960 0.713
21 0.413 0.056 0.527
22 0.311 0.107 0.150
23 0.396 0.816 0.364
24 0.545 0.735 0.108

Each line gives the elements on the shared sites in that order, the space group before relaxing if it isn't P1, the number of arrangements that symmetry makes the same as this one, the relaxed volume in Å³/atom, and the energy in meV per atom above the lowest state of Li2Cr2AsBr5 that the search found. These are the 100 lowest of the 1673, in no order.

Li Li Cr Li Li Cr Cr Cr Li Li Cr Li Li Cr Cr Cr Li Cr Cr Li Li Cr Li Cr, ×3, 23.65, +6.6
Li Cr Cr Li Li Cr Cr Cr Li Li Cr Cr Li Cr Li Li Li Li Cr Li Li Cr Cr Cr, ×3, 23.86, +13.4
Li Li Li Li Li Cr Cr Cr Cr Li Cr Li Li Cr Cr Cr Li Li Cr Li Li Cr Cr Cr, ×3, 23.68, +6.9
Li Li Cr Li Li Cr Cr Cr Cr Li Cr Li Li Cr Cr Li Li Li Cr Li Li Cr Cr Cr, ×3, 23.79, +6.2
Li Li Cr Li Li Cr Cr Cr Li Li Cr Li Li Cr Cr Cr Cr Cr Li Li Li Cr Li Cr, ×3, 23.75, +12.2
Li Li Cr Li Li Cr Cr Cr Cr Li Cr Li Li Cr Cr Cr Li Li Cr Li Li Cr Li Cr, ×3, 23.78, +7.0
Li Li Cr Li Cr Li Cr Cr Li Li Cr Li Li Cr Cr Cr Li Li Cr Li Li Cr Cr Cr, ×3, 23.73, +6.5
Li Cr Li Li Li Cr Cr Cr Li Li Cr Li Li Cr Li Cr Cr Li Cr Li Li Cr Cr Cr, ×3, 23.74, +12.5
Li Cr Li Li Li Cr Li Cr Li Li Cr Li Li Cr Cr Cr Cr Li Cr Li Li Cr Cr Cr, ×3, 23.75, +12.6
Li Li Li Li Li Cr Cr Cr Li Li Cr Li Li Cr Cr Cr Li Li Cr Li Cr Cr Cr Cr, ×3, 23.77, +7.1
Li Li Cr Li Cr Cr Cr Cr Li Li Cr Li Li Cr Cr Cr Li Li Li Li Li Cr Cr Cr, ×3, 23.78, +7.3
Li Li Cr Li Li Cr Cr Cr Li Li Cr Cr Li Cr Cr Cr Li Li Cr Li Li Cr Cr Li, ×3, 23.77, +6.0
Li Li Cr Li Li Cr Cr Cr Li Li Cr Li Li Cr Cr Cr Li Cr Cr Li Li Li Cr Cr, ×3, 23.73, +6.4
Li Li Cr Li Cr Cr Cr Cr Li Li Cr Li Li Cr Cr Li Cr Li Cr Li Li Cr Li Cr, ×3, 23.91, +13.7
Li Li Cr Cr Li Cr Cr Cr Li Cr Li Li Li Cr Cr Cr Li Li Cr Li Li Cr Li Cr, ×3, 23.72, +12.5
Li Li Cr Li Li Cr Cr Cr Li Li Cr Li Li Cr Cr Cr Li Li Cr Li Cr Cr Li Cr, ×3, 23.66, +6.3
Li Li Cr Li Li Cr Cr Cr Li Cr Cr Li Li Cr Li Cr Li Li Li Cr Li Cr Cr Cr, ×3, 23.71, +12.1
Li Li Cr Li Li Cr Cr Cr Li Cr Cr Li Li Cr Cr Cr Li Li Cr Li Li Cr Li Cr, ×3, 23.65, +6.5
Li Li Cr Cr Li Cr Li Cr Li Li Cr Li Cr Cr Cr Cr Li Li Cr Li Li Cr Cr Li, ×3, 23.89, +13.9
Li Li Cr Li Li Cr Cr Cr Li Li Cr Li Cr Cr Cr Cr Li Li Cr Li Li Li Cr Cr, ×3, 23.73, +6.7
Cr Li Cr Li Li Cr Cr Cr Li Li Cr Li Li Cr Cr Li Li Li Cr Li Li Cr Cr Cr, ×3, 23.79, +6.2
Cr Li Li Li Li Cr Cr Cr Li Li Cr Li Li Cr Cr Cr Li Li Cr Li Li Cr Cr Cr, ×3, 23.68, +7.0
Li Li Cr Cr Cr Cr Li Li Li Li Cr Li Li Cr Cr Cr Li Li Cr Li Li Cr Cr Cr, ×3, 23.88, +13.9
Li Li Cr Li Li Cr Cr Cr Cr Li Li Li Li Cr Cr Cr Li Li Cr Li Cr Cr Li Cr, ×3, 23.75, +12.3
Li Cr Li Li Li Cr Cr Cr Li Li Cr Li Li Cr Cr Cr Li Li Cr Li Li Cr Cr Cr, ×3, 23.75, +6.8
Li Li Li Li Li Cr Cr Cr Li Cr Cr Li Li Cr Cr Cr Li Li Cr Cr Li Cr Li Cr, ×3, 23.73, +11.6
Li Li Cr Li Cr Cr Cr Cr Li Li Cr Li Li Cr Li Cr Li Li Cr Li Li Cr Cr Cr, ×3, 23.65, +6.4
Li Li Li Cr Li Cr Cr Cr Li Li Cr Li Li Cr Cr Cr Li Li Cr Li Li Cr Cr Cr, ×3, 23.66, +6.5
Li Li Cr Li Li Cr Cr Cr Li Li Cr Li Cr Cr Cr Cr Cr Li Li Li Li Cr Li Cr, ×3, 23.76, +12.3
Cr Li Cr Li Li Cr Cr Li Li Li Cr Li Cr Cr Cr Cr Li Li Cr Li Li Cr Li Cr, ×3, 23.89, +13.6
Li Cr Cr Li Li Cr Li Cr Li Li Cr Li Li Cr Cr Cr Li Li Li Cr Li Cr Cr Cr, ×3, 23.72, +13.1
Li Li Cr Li Li Cr Cr Cr Li Li Cr Li Li Li Cr Cr Li Li Cr Cr Li Cr Cr Cr, ×3, 23.75, +6.2
Li Li Cr Cr Li Cr Cr Cr Li Cr Cr Li Li Cr Cr Cr Li Li Li Li Li Cr Li Cr, ×3, 23.77, +13.9
Li Li Cr Li Li Cr Cr Cr Li Li Li Li Li Cr Cr Cr Cr Li Cr Li Cr Cr Li Cr, ×3, 23.76, +12.6
Li Li Li Li Li Cr Cr Cr Cr Li Cr Li Li Cr Li Cr Li Cr Cr Li Li Cr Cr Cr, ×3, 23.76, +12.4
Li Li Li Li Li Cr Cr Cr Cr Cr Cr Li Li Cr Li Cr Li Li Cr Li Li Cr Cr Cr, ×3, 23.75, +12.7
Li Li Li Li Li Cr Cr Cr Cr Li Cr Li Li Cr Li Cr Li Li Cr Li Cr Cr Cr Cr, ×3, 23.76, +12.2
Li Cr Cr Li Li Cr Cr Cr Li Li Cr Li Li Cr Cr Cr Li Li Cr Li Li Cr Cr Li, ×3, 23.76, +6.3
Li Li Cr Li Li Cr Cr Cr Li Li Cr Cr Li Li Cr Cr Li Li Li Cr Li Cr Cr Cr, ×3, 23.81, +14.0
Li Li Cr Li Li Cr Cr Li Li Li Cr Li Li Cr Cr Cr Cr Li Cr Li Cr Cr Li Cr, ×3, 23.89, +14.0
Cr Li Cr Li Li Cr Cr Cr Li Cr Cr Li Li Cr Cr Cr Li Li Li Li Li Cr Li Cr, ×3, 23.73, +12.4
Li Li Cr Li Li Cr Li Cr Li Li Li Li Li Cr Cr Cr Li Cr Cr Cr Li Cr Cr Cr, ×3, 23.75, +13.5
Li Li Cr Cr Li Cr Cr Cr Li Li Cr Li Li Cr Cr Li Li Cr Li Li Li Cr Cr Cr, ×3, 23.84, +14.1
Cr Li Li Li Li Cr Li Cr Li Li Cr Li Cr Cr Cr Cr Li Li Cr Li Li Cr Cr Cr, ×3, 23.76, +12.6
Li Li Cr Li Cr Cr Cr Li Li Li Cr Li Li Cr Cr Cr Li Li Cr Li Li Cr Cr Cr, ×3, 23.75, +6.5
Cr Cr Li Li Li Cr Cr Cr Li Li Cr Li Li Cr Li Cr Li Li Cr Li Li Cr Cr Cr, ×3, 23.73, +12.7
Li Li Cr Li Li Cr Cr Cr Li Li Cr Cr Li Cr Cr Cr Li Li Cr Li Li Li Cr Cr, ×3, 23.75, +6.3
Li Li Cr Li Li Cr Cr Cr Li Li Cr Li Li Cr Cr Cr Li Cr Cr Li Li Cr Cr Li, ×3, 23.76, +6.3
Li Li Li Li Li Cr Cr Cr Li Li Cr Cr Li Cr Cr Cr Li Li Cr Li Li Cr Cr Cr, ×3, 23.69, +7.3
Li Li Cr Li Cr Cr Cr Cr Li Li Cr Li Li Cr Cr Cr Cr Li Cr Li Li Cr Li Li, ×3, 23.89, +13.5
Li Li Cr Li Li Cr Cr Cr Li Li Cr Cr Li Cr Cr Cr Li Li Cr Li Li Cr Li Cr, ×3, 23.76, +7.0
Li Li Cr Li Cr Cr Cr Cr Li Li Li Cr Li Cr Cr Cr Li Li Cr Li Li Cr Li Cr, ×3, 23.76, +13.4
Li Li Cr Li Li Cr Li Cr Cr Li Cr Li Li Li Cr Cr Li Li Cr Li Cr Cr Cr Cr, ×3, 23.88, +13.8
Li Li Cr Li Li Cr Cr Cr Li Li Cr Cr Li Cr Li Cr Li Li Cr Li Li Cr Cr Cr, ×3, 23.76, +6.9
Li Li Cr Li Li Cr Li Cr Cr Li Cr Li Li Cr Cr Cr Li Li Li Li Cr Cr Cr Cr, ×3, 23.76, +12.9
Li Li Cr Li Li Cr Li Cr Li Li Cr Cr Li Cr Cr Cr Li Li Cr Li Li Cr Cr Cr, ×3, 23.76, +7.1
Li Li Li Li Li Cr Cr Cr Li Li Cr Li Li Cr Cr Cr Li Li Cr Cr Li Cr Cr Cr, ×3, 23.67, +6.4
Li Li Cr Li Li Cr Cr Cr Li Li Cr Li Li Cr Cr Li Li Li Cr Cr Li Cr Cr Cr, ×3, 23.77, +6.1
Li Li Cr Li Li Cr Cr Li Cr Li Cr Li Li Cr Cr Cr Li Li Cr Li Li Cr Cr Cr, ×3, 23.79, +6.2
Li Cr Cr Li Li Cr Li Cr Li Li Li Li Li Cr Cr Cr Cr Li Cr Li Li Cr Cr Cr, ×3, 23.72, +12.3
Li Li Cr Li Li Cr Cr Li Li Li Cr Li Li Cr Cr Cr Li Cr Cr Li Li Cr Cr Cr, ×3, 23.76, +6.2
Li Li Cr Cr Li Cr Li Cr Li Li Cr Li Cr Cr Cr Cr Li Li Li Li Li Cr Cr Cr, ×3, 23.80, +12.9
Li Li Cr Li Li Cr Cr Cr Li Li Cr Cr Li Li Cr Cr Li Li Cr Li Li Cr Cr Cr, ×3, 23.75, +6.2
Li Li Cr Li Li Cr Cr Li Li Li Cr Li Cr Cr Cr Cr Li Li Cr Li Li Cr Cr Cr, ×3, 23.75, +6.4
Li Li Cr Li Li Li Cr Cr Li Li Cr Li Li Cr Cr Cr Cr Li Cr Li Li Cr Cr Cr, ×3, 23.78, +6.4
Li Li Cr Li Li Cr Cr Cr Li Cr Cr Li Li Cr Cr Cr Cr Li Cr Li Li Cr Li Li, ×3, 23.89, +14.0
Cr Li Cr Li Li Cr Cr Cr Li Li Cr Li Cr Cr Cr Li Li Li Cr Li Li Cr Li Cr, ×3, 23.87, +14.0
Cr Li Li Li Li Cr Cr Cr Li Li Cr Li Cr Cr Cr Cr Li Li Cr Li Li Cr Li Cr, ×3, 23.74, +12.3
Li Cr Cr Li Li Cr Cr Li Li Li Cr Cr Li Cr Cr Cr Li Li Li Li Li Cr Cr Cr, ×3, 23.85, +14.0
Li Li Cr Li Cr Cr Cr Cr Li Li Cr Li Cr Cr Li Li Li Li Cr Li Li Cr Cr Cr, ×3, 23.76, +13.9
Li Cr Cr Li Li Cr Cr Cr Li Li Li Li Li Cr Cr Cr Li Li Cr Li Li Cr Cr Cr, ×3, 23.76, +7.1
Li Li Cr Li Li Cr Cr Cr Li Li Li Li Cr Cr Cr Cr Li Li Cr Li Li Cr Cr Cr, ×3, 23.77, +7.2
Cr Li Cr Li Li Cr Cr Cr Li Li Cr Li Cr Cr Cr Cr Li Li Cr Li Li Li Li Cr, ×3, 23.88, +13.9
Li Li Cr Li Li Cr Cr Cr Li Li Cr Li Li Cr Cr Cr Li Li Cr Li Li Cr Cr Cr, Pm, ×1, 23.64, 0.0
Li Cr Cr Li Li Li Cr Cr Li Li Cr Cr Li Cr Li Cr Li Li Cr Li Li Cr Cr Cr, ×3, 23.86, +13.7
Li Li Cr Li Cr Cr Cr Cr Li Li Cr Li Li Cr Cr Cr Li Li Cr Li Li Cr Li Cr, ×3, 23.67, +7.2
Li Li Cr Li Cr Cr Li Cr Li Li Cr Li Li Cr Cr Cr Li Li Li Cr Li Cr Cr Cr, ×3, 23.74, +11.8
Li Li Cr Li Li Li Cr Cr Cr Li Cr Li Li Cr Cr Cr Li Li Cr Li Li Cr Cr Cr, ×3, 23.77, +6.3
Li Cr Cr Cr Li Cr Li Cr Li Li Li Li Li Cr Cr Cr Li Li Cr Li Li Cr Cr Cr, ×3, 23.74, +12.6
Li Li Cr Li Cr Cr Cr Cr Li Li Cr Li Li Cr Cr Li Li Li Cr Li Li Cr Cr Cr, ×3, 23.75, +6.5
Li Li Cr Li Li Li Cr Cr Li Li Cr Li Li Cr Cr Cr Li Cr Cr Li Li Cr Cr Cr, ×3, 23.75, +6.5
Cr Li Cr Li Li Cr Li Cr Li Li Cr Li Li Cr Cr Cr Li Li Cr Li Li Cr Cr Cr, ×3, 23.77, +6.7
Li Li Cr Cr Li Cr Cr Cr Li Li Cr Li Cr Cr Cr Cr Li Li Cr Li Li Cr Li Li, ×3, 23.83, +13.8
Cr Cr Cr Li Li Cr Cr Cr Li Li Li Li Li Cr Li Cr Li Li Cr Li Li Cr Cr Cr, ×3, 23.77, +14.1
Li Li Cr Li Li Cr Cr Cr Li Li Cr Li Li Li Cr Cr Li Cr Cr Li Li Cr Cr Cr, ×3, 23.74, +6.4
Li Li Cr Li Li Cr Cr Cr Cr Li Cr Li Li Cr Cr Cr Li Li Li Li Li Cr Cr Cr, ×3, 23.70, +7.5
Li Li Cr Li Li Cr Li Cr Cr Cr Li Li Li Cr Cr Cr Li Li Cr Li Li Cr Cr Cr, ×3, 23.75, +13.3
Li Li Cr Li Li Cr Li Cr Li Li Cr Cr Cr Cr Cr Cr Li Li Li Li Li Cr Cr Cr, ×3, 23.78, +13.2
Li Li Cr Li Li Li Li Cr Li Li Cr Cr Li Cr Cr Cr Li Li Cr Li Cr Cr Cr Cr, ×3, 23.87, +13.9
Cr Li Cr Li Li Li Cr Cr Li Li Cr Li Li Cr Cr Cr Li Li Cr Li Li Cr Cr Cr, ×3, 23.78, +6.4
Li Li Cr Li Cr Cr Cr Cr Li Li Cr Li Li Cr Li Li Cr Li Cr Li Li Cr Cr Cr, ×3, 23.88, +13.4
Li Cr Cr Li Li Cr Cr Cr Li Li Cr Li Li Cr Cr Cr Li Li Li Li Li Cr Cr Cr, ×3, 23.76, +7.0
Li Li Cr Li Li Li Cr Cr Li Li Cr Li Cr Cr Cr Cr Li Li Cr Li Li Cr Cr Cr, ×3, 23.74, +6.6
Li Li Cr Li Li Cr Cr Cr Li Li Cr Li Li Cr Cr Cr Li Li Cr Cr Li Cr Cr Li, ×3, 23.77, +6.1
Li Li Cr Li Li Cr Cr Cr Li Li Cr Li Li Cr Li Cr Li Cr Cr Li Li Cr Cr Cr, ×3, 23.68, +7.1
Li Cr Cr Li Li Cr Li Cr Cr Li Li Li Li Cr Cr Cr Li Li Cr Li Li Cr Cr Cr, ×3, 23.73, +13.4
Li Cr Cr Li Li Cr Cr Cr Cr Li Li Li Li Cr Li Cr Li Li Cr Li Li Cr Cr Cr, ×3, 23.75, +12.8
Li Li Cr Li Li Cr Li Cr Cr Li Cr Li Li Cr Cr Cr Li Li Cr Li Li Cr Cr Cr, ×3, 23.77, +7.1
Li Li Cr Li Li Cr Li Cr Li Cr Cr Cr Li Cr Cr Cr Li Li Li Li Li Cr Cr Cr, ×3, 23.75, +13.6
Li Li Li Li Cr Cr Cr Cr Li Li Cr Cr Li Cr Li Cr Li Li Cr Li Li Cr Cr Cr, ×3, 23.79, +13.4

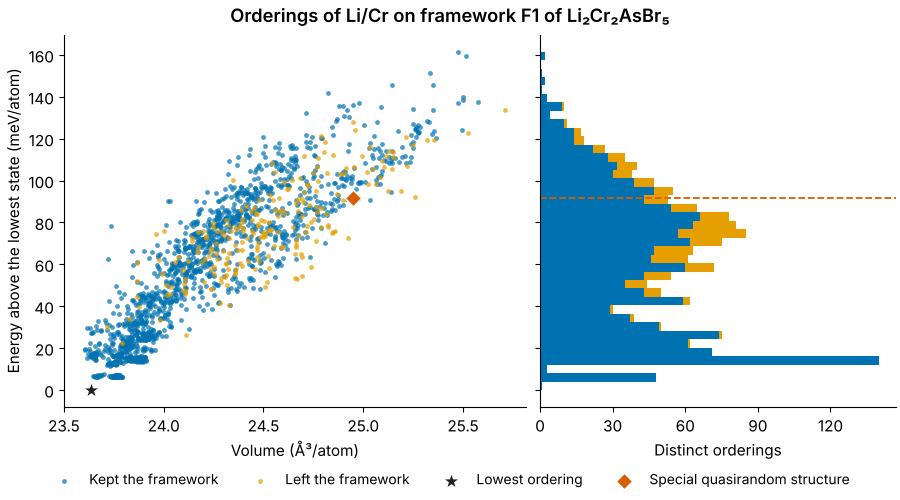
A sample of 1,673 orderings of Li/Cr in the 60-atom cell of framework F1, weighted towards low energies, lies from 0.0 to +161.6 meV/atom once relaxed. The special quasirandom structure lies at +91.9. In 224 the atoms left the framework.
